# Thermoelectric transport: MgHg2B12O21, polymorph F2

The bands are VASP's, in r²SCAN, with a Hubbard U where the polymorph has one.

The nominal charges in MgHg2B12O21 are Mg +2, Hg +2, B +3 and O -2.

## Thermoelectric transport in MgHg2B12O21 (F2)

The values are those of state F2-1, which stands for the polymorph. The bands, and any rates of scattering, are those of the calculation of the carriers.

### From the bands alone

The Seebeck coefficient S is the mean entropy that a carrier takes with it, over its charge. It depends on how the time between collisions changes with energy, and not on its size, so with few carriers, all of one kind, the bands nearly settle it. Rigid bands are filled to each doping. Two simple models show how much it hangs on the scattering: one time for all carriers, and a rate in proportion to the density of states, as sound waves give. σ/τ is the conductivity for each second of that one time. A mean S is tr(σS)/tr σ, in which each direction counts by its conductivity, so off-diagonal terms can put it outside the three entries shown. The second model's rate can turn the sign of S, which is that model's doing and no prediction. Where heat excites about as many carriers as the doping gives, electrons and holes cancel in S, which then hangs on the gap and on the ratio of their times.

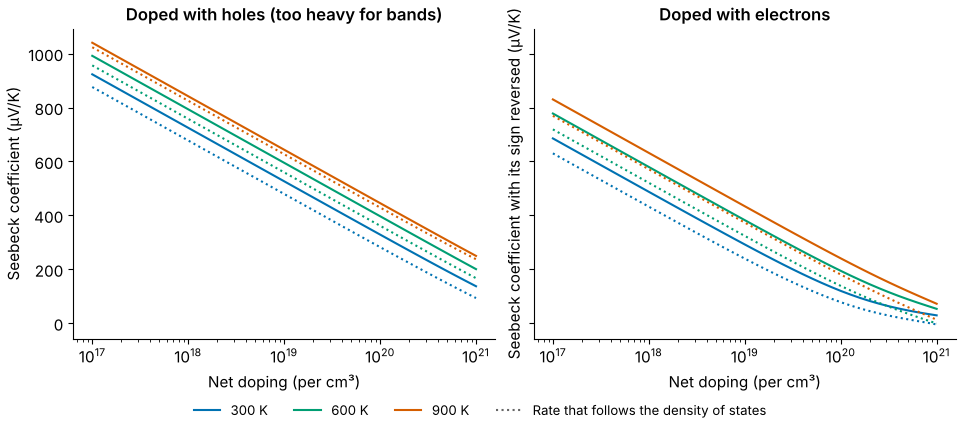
The Seebeck coefficient of MgHg2B12O21 (F2) from its bands alone, for grains side by side. Solid lines give every carrier the same time between collisions, and dotted ones a rate of scattering in proportion to the density of states. Where the carriers are too heavy for bands, the values are only formal.

With holes, which are too heavy for band transport, so that these are formal values, BoltzTraP2's sums give the following, with S in μV/K:

| T (K) | Net doping per cm³ | Fermi level into the band (eV) | S xx | S yy | S zz | Mean S | Mean S in the second model | σ/τ (S/(m s)) |
| --- | --- | --- | --- | --- | --- | --- | --- | --- |
| 300 | 10¹⁷ | −0.223 | +925 | +925 | +922 | +923 | +876 | 3.47×10¹⁴ |
| 300 | 3×10¹⁷ | −0.194 | +830 | +830 | +827 | +829 | +781 | 1.04×10¹⁵ |
| 300 | 10¹⁸ | −0.163 | +726 | +726 | +724 | +725 | +678 | 3.47×10¹⁵ |
| 300 | 3×10¹⁸ | −0.135 | +631 | +631 | +629 | +630 | +583 | 1.04×10¹⁶ |
| 300 | 10¹⁹ | −0.103 | +528 | +528 | +525 | +526 | +479 | 3.46×10¹⁶ |
| 300 | 3×10¹⁹ | −0.075 | +433 | +433 | +431 | +432 | +385 | 1.04×10¹⁷ |
| 300 | 10²⁰ | −0.042 | +330 | +330 | +328 | +329 | +282 | 3.41×10¹⁷ |
| 300 | 3×10²⁰ | −0.011 | +236 | +236 | +235 | +236 | +190 | 9.93×10¹⁷ |
| 300 | 10²¹ | +0.030 | +135 | +135 | +139 | +137 | +93 | 2.94×10¹⁸ |
| 600 | 10¹⁷ | −0.507 | +987 | +987 | +996 | +992 | +956 | 1.96×10¹⁴ |
| 600 | 3×10¹⁷ | −0.450 | +893 | +893 | +902 | +897 | +862 | 5.87×10¹⁴ |
| 600 | 10¹⁸ | −0.388 | +789 | +789 | +798 | +793 | +758 | 1.96×10¹⁵ |
| 600 | 3×10¹⁸ | −0.331 | +694 | +694 | +703 | +699 | +663 | 5.86×10¹⁵ |
| 600 | 10¹⁹ | −0.269 | +590 | +590 | +599 | +595 | +560 | 1.95×10¹⁶ |
| 600 | 3×10¹⁹ | −0.212 | +496 | +496 | +505 | +500 | +465 | 5.84×10¹⁶ |
| 600 | 10²⁰ | −0.149 | +392 | +392 | +401 | +397 | +362 | 1.93×10¹⁷ |
| 600 | 3×10²⁰ | −0.091 | +298 | +298 | +307 | +303 | +268 | 5.64×10¹⁷ |
| 600 | 10²¹ | −0.023 | +195 | +195 | +206 | +201 | +167 | 1.72×10¹⁸ |
| 900 | 10¹⁷ | −0.810 | +1033 | +1033 | +1047 | +1040 | +1024 | 1.34×10¹⁴ |
| 900 | 3×10¹⁷ | −0.725 | +938 | +938 | +952 | +946 | +929 | 4.01×10¹⁴ |
| 900 | 10¹⁸ | −0.632 | +835 | +835 | +849 | +842 | +825 | 1.34×10¹⁵ |
| 900 | 3×10¹⁸ | −0.547 | +740 | +740 | +754 | +747 | +731 | 4.01×10¹⁵ |
| 900 | 10¹⁹ | −0.453 | +636 | +636 | +650 | +644 | +627 | 1.33×10¹⁶ |
| 900 | 3×10¹⁹ | −0.368 | +542 | +542 | +556 | +549 | +532 | 4.00×10¹⁶ |
| 900 | 10²⁰ | −0.274 | +438 | +438 | +452 | +445 | +429 | 1.32×10¹⁷ |
| 900 | 3×10²⁰ | −0.187 | +344 | +344 | +358 | +351 | +336 | 3.91×10¹⁷ |
| 900 | 10²¹ | −0.089 | +242 | +242 | +257 | +250 | +237 | 1.23×10¹⁸ |

With four different tenths of the k-points left out of the fit, the mean S at 300 K and 10¹⁹ holes per cm³ is +526.5, +526.5, +526.6 and +526.3.

With electrons, BoltzTraP2's sums give the following, with S in μV/K:

| T (K) | Net doping per cm³ | Fermi level into the band (eV) | S xx | S yy | S zz | Mean S | Mean S in the second model | σ/τ (S/(m s)) |
| --- | --- | --- | --- | --- | --- | --- | --- | --- |
| 300 | 10¹⁷ | −0.142 | −686 | −686 | −685 | −685 | −630 | 2.77×10¹⁵ |
| 300 | 3×10¹⁷ | −0.113 | −591 | −591 | −591 | −591 | −536 | 8.32×10¹⁵ |
| 300 | 10¹⁸ | −0.082 | −487 | −487 | −487 | −487 | −432 | 2.77×10¹⁶ |
| 300 | 3×10¹⁸ | −0.053 | −393 | −394 | −393 | −393 | −339 | 8.31×10¹⁶ |
| 300 | 10¹⁹ | −0.019 | −292 | −292 | −292 | −292 | −240 | 2.76×10¹⁷ |
| 300 | 3×10¹⁹ | +0.017 | −204 | −204 | −204 | −204 | −155 | 8.16×10¹⁷ |
| 300 | 10²⁰ | +0.070 | −120 | −120 | −120 | −120 | −78 | 2.60×10¹⁸ |
| 300 | 3×10²⁰ | +0.151 | −65 | −65 | −64 | −65 | −30 | 6.96×10¹⁸ |
| 300 | 10²¹ | +0.299 | −31 | −31 | −26 | −29 | +5 | 1.71×10¹⁹ |
| 600 | 10¹⁷ | −0.341 | −779 | −779 | −777 | −778 | −719 | 2.46×10¹⁵ |
| 600 | 3×10¹⁷ | −0.285 | −684 | −684 | −682 | −683 | −624 | 7.39×10¹⁵ |
| 600 | 10¹⁸ | −0.222 | −580 | −580 | −578 | −580 | −521 | 2.46×10¹⁶ |
| 600 | 3×10¹⁸ | −0.165 | −486 | −486 | −484 | −485 | −426 | 7.38×10¹⁶ |
| 600 | 10¹⁹ | −0.101 | −383 | −383 | −381 | −382 | −324 | 2.45×10¹⁷ |
| 600 | 3×10¹⁹ | −0.040 | −291 | −291 | −289 | −290 | −232 | 7.27×10¹⁷ |
| 600 | 10²⁰ | +0.037 | −195 | −195 | −192 | −194 | −138 | 2.34×10¹⁸ |
| 600 | 3×10²⁰ | +0.130 | −120 | −120 | −116 | −118 | −65 | 6.34×10¹⁸ |
| 600 | 10²¹ | +0.281 | −57 | −57 | −46 | −53 | +1 | 1.56×10¹⁹ |
| 900 | 10¹⁷ | −0.568 | −832 | −832 | −826 | −830 | −769 | 2.09×10¹⁵ |
| 900 | 3×10¹⁷ | −0.483 | −738 | −738 | −732 | −735 | −675 | 6.28×10¹⁵ |
| 900 | 10¹⁸ | −0.389 | −634 | −634 | −628 | −632 | −571 | 2.09×10¹⁶ |
| 900 | 3×10¹⁸ | −0.304 | −539 | −539 | −533 | −537 | −476 | 6.27×10¹⁶ |
| 900 | 10¹⁹ | −0.209 | −436 | −436 | −430 | −434 | −373 | 2.08×10¹⁷ |
| 900 | 3×10¹⁹ | −0.121 | −343 | −343 | −336 | −340 | −280 | 6.19×10¹⁷ |
| 900 | 10²⁰ | −0.018 | −243 | −243 | −236 | −241 | −181 | 1.99×10¹⁸ |
| 900 | 3×10²⁰ | +0.094 | −158 | −158 | −150 | −156 | −96 | 5.43×10¹⁸ |
| 900 | 10²¹ | +0.254 | −77 | −77 | −63 | −72 | −13 | 1.34×10¹⁹ |

With four different tenths of the k-points left out of the fit, the mean S at 300 K and 10¹⁹ electrons per cm³ is −292.1, −292.0, −292.3 and −292.4.

### Limits

The error bar on a Seebeck coefficient from the bands alone is its largest change when a tenth of the k-points is left out of the fit. That covers the sampling alone, and not the functional or the model. No power factor is given for holes. The holes' conductivity mass is over 3 electron masses, so they would go only about an atomic spacing between collisions, and band transport doesn't describe them. No power factor is given for electrons. It would need the static permittivity and the elastic constants of this cell from DFT. The holes are so heavy that they may hop, and the Seebeck coefficient of a band then doesn't apply. The bands are taken as rigid, and as they are at 0 K. Whether the crystal can be doped so far, or survives these temperatures, isn't decided here.
